# Absorption with the atoms in motion: CuBPbBr7, polymorph S4

The nominal charges in CuBPbBr7 are Cu +2, B +3, Pb +2 and Br -1.

## Absorption with the atoms in motion, of CuBPbBr7 in polymorph S4

Structure: S4 (P1), 60 atoms
Spins: collinear, with opposed sublattices (Cu↑, Cu↑, Cu↑, Cu↓, Cu↓, Cu↑), held fully ordered at every temperature; U − J: Cu 3.1 eV, from the calculation of the Hubbard U

Displacing a supercell's atoms lets light drive transitions that the static crystal forbids, by momentum or by symmetry, and it shifts and smears the allowed ones. So the independent-particle spectrum of the main supercell of 60 atoms, from the calculation of the gap against temperature, is compared at rest and as displaced for 300 K. Each is VASP's, in r²SCAN+rVV10+U at the held density, on a 6×2×2 mesh of 12 distinct wave vectors, with Gaussians of 0.1 eV. It is used up to 5.26 eV, within which the empty bands cover every transition. The density comes from one wave vector and the mesh need not have the crystal's symmetry, so directions that should be alike can differ a little.

### At rest

The least gap on the mesh is 1.2637 eV. VASP printed these diagonal components:

```
  frequency dependent IMAGINARY DIELECTRIC FUNCTION (independent particle, no local field effects) density-density
     E(ev)      X         Y         Z
    0.500000    0.000000    0.000000    0.000000
    0.600000    0.000000    0.000000    0.000000
    0.700000    0.000000    0.000000    0.000000
    0.800000    0.000000    0.000000    0.000000
    0.900000    0.000000    0.000000    0.000000
    1.000000    0.000000    0.000000    0.000000
    1.100000    0.000020    0.000025    0.000065
    1.200000    0.000509    0.000795    0.001699
    1.300000    0.006871    0.021026    0.010654
    1.400000    0.116948    0.463931    0.026212
    1.500000    0.507653    2.066948    0.047045
    1.600000    0.477812    1.947295    0.082747
    1.700000    0.277640    1.091226    0.135308
    1.800000    0.335660    1.292932    0.216630
    1.900000    0.301225    1.118183    0.289784
    2.000000    0.181451    0.551398    0.255924
    2.100000    0.175312    0.459416    0.197437
    2.200000    0.199328    0.508391    0.181567
    2.300000    0.251326    0.659049    0.231126
    2.400000    0.419563    1.032819    0.399150
    2.500000    0.635354    1.404285    0.855603
    2.600000    0.828539    1.603219    1.451546
    2.700000    0.884166    1.653470    1.737941
    2.800000    0.762783    1.536090    1.541012
    2.900000    0.633888    1.418476    1.119447
    3.000000    0.493402    1.282636    0.691763
    3.100000    0.401028    1.205755    0.423110
    3.200000    0.367206    1.371224    0.334603
    3.300000    0.294513    1.707690    0.358706
    3.400000    0.237922    1.403333    0.487612
    3.500000    0.220380    1.225880    0.577646
    3.600000    0.209034    0.850830    0.477879
    3.700000    0.309113    0.658927    0.603949
    3.800000    0.579736    0.844563    0.941117
    3.900000    0.801303    1.135338    1.197148
    4.000000    0.726558    1.349355    1.286388
    4.100000    0.876213    1.708943    1.438494
    4.200000    1.410584    2.363262    1.832444
    4.300000    1.528837    3.042096    2.338784
    4.400000    1.480075    3.703097    3.106786
    4.500000    1.474406    3.477477    2.975727
    4.600000    1.736833    3.933115    2.420854
    4.700000    3.224442    4.702860    2.955267
    4.800000    4.629090    4.587211    3.488763
    4.900000    5.112080    4.296911    3.954983
    5.000000    5.987616    4.380260    4.788315
    5.100000    7.438397    4.547907    5.343469
    5.200000    8.241228    4.541747    6.011640
```

### At 300 K, pattern 1, forward

The least gap on the mesh is 0.7939 eV. VASP printed these diagonal components:

```
  frequency dependent IMAGINARY DIELECTRIC FUNCTION (independent particle, no local field effects) density-density
     E(ev)      X         Y         Z
    0.500000    0.000000    0.000000    0.000000
    0.600000    0.000026    0.000005    0.000076
    0.700000    0.000671    0.000169    0.002184
    0.800000    0.002649    0.001144    0.011466
    0.900000    0.004311    0.007347    0.021135
    1.000000    0.024380    0.083922    0.027550
    1.100000    0.091292    0.380555    0.048177
    1.200000    0.120503    0.540407    0.071956
    1.300000    0.141835    0.504639    0.100540
    1.400000    0.437869    1.442293    0.204346
    1.500000    0.499375    1.739544    0.286984
    1.600000    0.253517    0.805034    0.319845
    1.700000    0.268426    0.637074    0.414576
    1.800000    0.343966    0.852090    0.509039
    1.900000    0.328341    1.015385    0.471104
    2.000000    0.308559    0.959581    0.363459
    2.100000    0.407285    1.091187    0.478706
    2.200000    0.536149    1.316732    0.662589
    2.300000    0.711877    1.647446    0.852662
    2.400000    0.703137    1.735266    1.111175
    2.500000    0.593112    1.629256    1.337730
    2.600000    0.576685    1.470092    1.503299
    2.700000    0.529558    1.301064    1.402195
    2.800000    0.467789    1.119189    1.049124
    2.900000    0.403480    1.006752    0.726809
    3.000000    0.326458    0.856292    0.496404
    3.100000    0.274747    0.794114    0.381814
    3.200000    0.266970    0.950313    0.361142
    3.300000    0.264313    1.237263    0.431959
    3.400000    0.254597    1.285584    0.523557
    3.500000    0.292972    1.386012    0.530535
    3.600000    0.387114    1.228507    0.630623
    3.700000    0.559623    1.084086    0.869311
    3.800000    0.750787    1.294943    1.242924
    3.900000    0.898534    1.665081    1.400160
    4.000000    1.100337    2.110513    1.520854
    4.100000    1.330146    2.697315    1.917742
    4.200000    1.454541    3.125980    2.234775
    4.300000    1.699596    3.712461    2.557325
    4.400000    2.216907    3.938304    2.808717
    4.500000    2.749401    3.853530    3.024578
    4.600000    3.262760    3.956633    3.357083
    4.700000    3.885282    4.098892    3.513386
    4.800000    4.200499    4.225977    3.895730
    4.900000    4.560122    4.188922    4.524320
    5.000000    5.056933    4.045874    4.898861
    5.100000    5.002546    4.057395    5.116364
    5.200000    5.229341    4.110483    5.277324
```

### At 300 K, pattern 1, reversed

The least gap on the mesh is 0.8709 eV. VASP printed these diagonal components:

```
  frequency dependent IMAGINARY DIELECTRIC FUNCTION (independent particle, no local field effects) density-density
     E(ev)      X         Y         Z
    0.500000    0.000000    0.000000    0.000000
    0.600000    0.000000    0.000000    0.000001
    0.700000    0.000007    0.000019    0.000089
    0.800000    0.000117    0.000372    0.002215
    0.900000    0.000727    0.001798    0.014016
    1.000000    0.005959    0.016155    0.033125
    1.100000    0.088364    0.342213    0.053233
    1.200000    0.455233    1.805005    0.091785
    1.300000    0.557318    2.155541    0.116195
    1.400000    0.396422    1.625130    0.113737
    1.500000    0.329375    1.347252    0.170123
    1.600000    0.244103    0.784035    0.248128
    1.700000    0.282743    0.835586    0.254739
    1.800000    0.364027    1.131054    0.266634
    1.900000    0.418254    1.117859    0.323240
    2.000000    0.464253    1.023050    0.423452
    2.100000    0.522667    0.922524    0.507201
    2.200000    0.640897    0.904665    0.647972
    2.300000    0.718905    1.032488    0.722799
    2.400000    0.774660    1.255053    0.755211
    2.500000    0.746534    1.492610    0.781355
    2.600000    0.662033    1.411903    0.802144
    2.700000    0.575821    1.320522    0.810824
    2.800000    0.490012    1.304367    0.829523
    2.900000    0.432868    1.324370    0.829042
    3.000000    0.409810    1.411967    0.760195
    3.100000    0.368136    1.453546    0.592781
    3.200000    0.329204    1.509034    0.418990
    3.300000    0.338248    1.434021    0.419716
    3.400000    0.348034    1.194315    0.544272
    3.500000    0.416854    1.099810    0.624051
    3.600000    0.524103    1.065112    0.716860
    3.700000    0.564337    1.104761    1.000160
    3.800000    0.746929    1.227701    1.368645
    3.900000    0.990182    1.393958    1.510510
    4.000000    1.140467    1.681609    1.711290
    4.100000    1.246585    2.047145    1.954554
    4.200000    1.449534    2.357156    2.420493
    4.300000    1.951942    2.619800    3.004911
    4.400000    2.531072    3.131222    3.268995
    4.500000    2.616361    4.039936    3.232167
    4.600000    3.138861    4.597434    3.206913
    4.700000    3.810827    4.522095    3.249402
    4.800000    4.827447    4.405036    3.475971
    4.900000    5.284526    4.337299    3.713299
    5.000000    5.523550    4.078267    4.272753
    5.100000    5.837904    3.978552    5.016715
    5.200000    5.756984    4.085838    5.416188
```

### At 300 K, pattern 2, forward

The least gap on the mesh is 0.7956 eV. VASP printed these diagonal components:

```
  frequency dependent IMAGINARY DIELECTRIC FUNCTION (independent particle, no local field effects) density-density
     E(ev)      X         Y         Z
    0.500000    0.000000    0.000000    0.000000
    0.600000    0.000005    0.000010    0.000019
    0.700000    0.000268    0.000663    0.000879
    0.800000    0.009861    0.039440    0.009155
    0.900000    0.146873    0.649833    0.024104
    1.000000    0.384142    1.739939    0.036792
    1.100000    0.255750    1.133340    0.073685
    1.200000    0.212449    0.891465    0.091772
    1.300000    0.241741    0.937611    0.153947
    1.400000    0.301643    1.129808    0.232646
    1.500000    0.299498    1.030394    0.256088
    1.600000    0.303762    0.973784    0.284055
    1.700000    0.298637    0.849356    0.450997
    1.800000    0.388595    0.865908    0.655207
    1.900000    0.461804    1.043538    0.734480
    2.000000    0.530453    1.292211    0.788841
    2.100000    0.580221    1.317300    0.862151
    2.200000    0.575323    1.383270    0.810918
    2.300000    0.550895    1.566456    0.841812
    2.400000    0.513828    1.671505    0.916368
    2.500000    0.496137    1.656033    0.884958
    2.600000    0.499928    1.614730    0.876316
    2.700000    0.518757    1.431818    0.879452
    2.800000    0.483621    1.219253    0.793890
    2.900000    0.418969    1.128963    0.633918
    3.000000    0.367627    1.026845    0.524516
    3.100000    0.327877    0.943106    0.474189
    3.200000    0.294520    0.859417    0.487347
    3.300000    0.294711    0.863761    0.591103
    3.400000    0.327789    1.035555    0.685093
    3.500000    0.415324    0.951095    0.769333
    3.600000    0.575670    0.939737    0.860734
    3.700000    0.762341    1.131914    1.147445
    3.800000    0.919768    1.430193    1.354200
    3.900000    1.000134    1.552711    1.501551
    4.000000    1.132960    1.851892    1.760213
    4.100000    1.378457    2.319553    1.970897
    4.200000    1.721110    2.711778    2.332056
    4.300000    2.066213    3.331912    2.763877
    4.400000    2.467907    3.704625    2.984262
    4.500000    2.927827    3.671465    3.363711
    4.600000    3.225443    3.684000    3.426616
    4.700000    3.858625    3.644795    3.731772
    4.800000    4.592497    3.800715    4.109337
    4.900000    4.778236    3.894902    4.367346
    5.000000    5.103917    3.944428    4.816618
    5.100000    5.776566    4.000286    5.349615
    5.200000    6.484305    4.137264    5.866397
```

### At 300 K, pattern 2, reversed

The least gap on the mesh is 0.7435 eV. VASP printed these diagonal components:

```
  frequency dependent IMAGINARY DIELECTRIC FUNCTION (independent particle, no local field effects) density-density
     E(ev)      X         Y         Z
    0.500000    0.000002    0.000007    0.000009
    0.600000    0.000181    0.000554    0.000593
    0.700000    0.003121    0.010930    0.006735
    0.800000    0.028890    0.127774    0.017104
    0.900000    0.146838    0.669721    0.018897
    1.000000    0.191365    0.818457    0.021761
    1.100000    0.081174    0.305774    0.033360
    1.200000    0.090575    0.374342    0.065302
    1.300000    0.152822    0.649511    0.086453
    1.400000    0.156612    0.605946    0.125698
    1.500000    0.153830    0.499748    0.142963
    1.600000    0.337808    1.110285    0.151906
    1.700000    0.405758    1.271109    0.241579
    1.800000    0.332668    0.900787    0.331966
    1.900000    0.363455    0.935399    0.457611
    2.000000    0.494641    1.135209    0.639589
    2.100000    0.632333    1.362716    0.689245
    2.200000    0.680372    1.335040    0.722143
    2.300000    0.722343    1.421285    0.730026
    2.400000    0.742250    1.530128    0.743148
    2.500000    0.674503    1.297098    0.821995
    2.600000    0.613620    1.174699    0.927900
    2.700000    0.544523    1.125456    0.964667
    2.800000    0.484319    1.198903    0.882667
    2.900000    0.392883    1.159288    0.736087
    3.000000    0.319018    1.192616    0.644542
    3.100000    0.313851    1.379543    0.547531
    3.200000    0.315746    1.349435    0.460350
    3.300000    0.305407    1.191197    0.421421
    3.400000    0.347804    1.294694    0.483429
    3.500000    0.358444    1.088474    0.558879
    3.600000    0.377992    1.166505    0.639579
    3.700000    0.479358    1.297714    0.822728
    3.800000    0.565734    1.533612    1.070224
    3.900000    0.697939    1.791873    1.210984
    4.000000    0.927303    2.073711    1.414292
    4.100000    1.126440    2.694958    1.700214
    4.200000    1.330778    3.566006    2.167943
    4.300000    1.427677    3.472800    2.836415
    4.400000    1.676042    3.083852    3.168902
    4.500000    2.157251    3.246770    2.984397
    4.600000    2.728161    3.472212    3.033062
    4.700000    3.295400    3.664489    3.228419
    4.800000    3.820224    3.851443    3.492616
    4.900000    4.599455    4.055490    3.985670
    5.000000    5.765888    4.303994    4.483811
    5.100000    6.311196    4.454116    4.745685
    5.200000    6.100204    4.336077    4.902374
```

### The onset and the weight

VASP's data file has the same curves more finely. Averaged over the three directions, over steps of 0.02 eV, and over each pair of arrangements, they are:

```
E (eV), at rest, pattern 1, pattern 2
0.58 0.0000 0.0000 0.0001
0.60 0.0000 0.0000 0.0002
0.62 0.0000 0.0000 0.0004
0.64 0.0000 0.0001 0.0008
0.66 0.0000 0.0002 0.0014
0.68 0.0000 0.0003 0.0024
0.70 0.0000 0.0005 0.0038
0.72 0.0000 0.0008 0.0060
0.74 0.0000 0.0012 0.0096
0.76 0.0000 0.0017 0.0152
0.78 0.0000 0.0023 0.0244
0.80 0.0000 0.0030 0.0392
0.82 0.0000 0.0038 0.0622
0.84 0.0000 0.0046 0.0961
0.86 0.0000 0.0056 0.1432
0.88 0.0000 0.0068 0.2041
0.90 0.0000 0.0082 0.2764
0.92 0.0000 0.0103 0.3541
0.94 0.0000 0.0131 0.4282
0.96 0.0000 0.0171 0.4878
0.98 0.0000 0.0232 0.5236
1.00 0.0000 0.0321 0.5303
1.02 0.0000 0.0449 0.5086
1.04 0.0000 0.0631 0.4656
1.06 0.0000 0.0884 0.4118
1.08 0.0000 0.1228 0.3585
1.10 0.0000 0.1681 0.3148
1.12 0.0001 0.2252 0.2852
1.14 0.0002 0.2932 0.2705
1.16 0.0003 0.3686 0.2684
1.18 0.0006 0.4446 0.2753
1.20 0.0010 0.5132 0.2878
1.22 0.0017 0.5661 0.3032
1.24 0.0028 0.5984 0.3198
1.26 0.0046 0.6100 0.3367
1.28 0.0076 0.6062 0.3535
1.30 0.0131 0.5963 0.3703
1.32 0.0234 0.5905 0.3868
1.34 0.0420 0.5971 0.4021
1.36 0.0742 0.6202 0.4147
1.38 0.1262 0.6578 0.4228
1.40 0.2042 0.7031 0.4250
1.42 0.3113 0.7460 0.4212
1.44 0.4450 0.7758 0.4130
1.46 0.5950 0.7842 0.4036
1.48 0.7441 0.7675 0.3971
1.50 0.8713 0.7277 0.3977
1.52 0.9577 0.6709 0.4081
1.54 0.9924 0.6059 0.4289
1.56 0.9758 0.5418 0.4584
1.58 0.9181 0.4860 0.4926
1.60 0.8355 0.4434 0.5266
1.62 0.7446 0.4166 0.5555
1.64 0.6590 0.4058 0.5760
1.66 0.5872 0.4096 0.5869
1.68 0.5343 0.4252 0.5894
1.70 0.5028 0.4491 0.5861
1.72 0.4936 0.4776 0.5804
1.74 0.5057 0.5069 0.5752
1.76 0.5351 0.5343 0.5726
1.78 0.5746 0.5581 0.5739
1.80 0.6144 0.5775 0.5795
1.82 0.6445 0.5926 0.5893
1.84 0.6566 0.6036 0.6032
1.86 0.6468 0.6104 0.6209
1.88 0.6160 0.6132 0.6420
1.90 0.5692 0.6122 0.6662
1.92 0.5138 0.6080 0.6932
1.94 0.4573 0.6019 0.7224
1.96 0.4058 0.5958 0.7528
1.98 0.3630 0.5914 0.7836
2.00 0.3302 0.5907 0.8133
2.02 0.3071 0.5945 0.8408
2.04 0.2921 0.6034 0.8647
2.06 0.2833 0.6169 0.8839
2.08 0.2789 0.6344 0.8980
2.10 0.2775 0.6551 0.9070
2.12 0.2782 0.6780 0.9118
2.14 0.2803 0.7026 0.9135
2.16 0.2840 0.7286 0.9141
2.18 0.2892 0.7560 0.9152
2.20 0.2966 0.7849 0.9180
2.22 0.3064 0.8156 0.9234
2.24 0.3190 0.8480 0.9317
2.26 0.3352 0.8816 0.9430
2.28 0.3554 0.9152 0.9567
2.30 0.3809 0.9475 0.9722
2.32 0.4128 0.9770 0.9881
2.34 0.4522 1.0027 1.0027
2.36 0.4998 1.0241 1.0137
2.38 0.5552 1.0414 1.0195
2.40 0.6175 1.0556 1.0192
2.42 0.6846 1.0675 1.0132
2.44 0.7545 1.0776 1.0033
2.46 0.8252 1.0862 0.9918
2.48 0.8955 1.0927 0.9809
2.50 0.9650 1.0966 0.9720
2.52 1.0339 1.0973 0.9655
2.54 1.1023 1.0948 0.9611
2.56 1.1698 1.0892 0.9578
2.58 1.2345 1.0811 0.9548
2.60 1.2939 1.0709 0.9511
2.62 1.3446 1.0589 0.9463
2.64 1.3840 1.0451 0.9399
2.66 1.4105 1.0291 0.9318
2.68 1.4238 1.0106 0.9220
2.70 1.4245 0.9899 0.9107
2.72 1.4134 0.9673 0.8985
2.74 1.3916 0.9437 0.8857
2.76 1.3607 0.9202 0.8725
2.78 1.3226 0.8977 0.8586
2.80 1.2798 0.8768 0.8437
2.82 1.2349 0.8575 0.8270
2.84 1.1898 0.8394 0.8084
2.86 1.1453 0.8219 0.7880
2.88 1.1014 0.8046 0.7665
2.90 1.0572 0.7872 0.7451
2.92 1.0119 0.7699 0.7252
2.94 0.9652 0.7532 0.7082
2.96 0.9173 0.7375 0.6948
2.98 0.8692 0.7232 0.6853
3.00 0.8228 0.7102 0.6793
3.02 0.7800 0.6980 0.6760
3.04 0.7429 0.6855 0.6738
3.06 0.7129 0.6722 0.6715
3.08 0.6910 0.6581 0.6685
3.10 0.6771 0.6443 0.6643
3.12 0.6701 0.6328 0.6590
3.14 0.6688 0.6257 0.6529
3.16 0.6722 0.6245 0.6457
3.18 0.6796 0.6295 0.6373
3.20 0.6913 0.6394 0.6277
3.22 0.7076 0.6521 0.6178
3.24 0.7281 0.6649 0.6090
3.26 0.7509 0.6757 0.6037
3.28 0.7719 0.6832 0.6042
3.30 0.7863 0.6874 0.6117
3.32 0.7896 0.6888 0.6259
3.34 0.7802 0.6888 0.6446
3.36 0.7600 0.6886 0.6647
3.38 0.7344 0.6894 0.6826
3.40 0.7101 0.6918 0.6953
3.42 0.6926 0.6963 0.7016
3.44 0.6840 0.7024 0.7020
3.46 0.6820 0.7096 0.6983
3.48 0.6808 0.7174 0.6935
3.50 0.6740 0.7250 0.6905
3.52 0.6567 0.7321 0.6920
3.54 0.6280 0.7384 0.6994
3.56 0.5904 0.7444 0.7136
3.58 0.5499 0.7509 0.7342
3.60 0.5132 0.7589 0.7603
3.62 0.4864 0.7699 0.7907
3.64 0.4735 0.7851 0.8243
3.66 0.4761 0.8054 0.8605
3.68 0.4938 0.8316 0.8993
3.70 0.5246 0.8641 0.9404
3.72 0.5662 0.9032 0.9833
3.74 0.6157 0.9486 1.0268
3.76 0.6706 0.9991 1.0694
3.78 0.7288 1.0522 1.1093
3.80 0.7884 1.1051 1.1454
3.82 0.8478 1.1547 1.1773
3.84 0.9051 1.1993 1.2060
3.86 0.9583 1.2387 1.2334
3.88 1.0053 1.2746 1.2616
3.90 1.0440 1.3099 1.2928
3.92 1.0732 1.3472 1.3285
3.94 1.0931 1.3888 1.3697
3.96 1.1053 1.4357 1.4166
3.98 1.1131 1.4877 1.4693
4.00 1.1211 1.5444 1.5270
4.02 1.1348 1.6049 1.5889
4.04 1.1598 1.6682 1.6540
4.06 1.2010 1.7336 1.7217
4.08 1.2616 1.7998 1.7919
4.10 1.3423 1.8655 1.8654
4.12 1.4404 1.9295 1.9435
4.14 1.5499 1.9913 2.0273
4.16 1.6626 2.0512 2.1169
4.18 1.7704 2.1113 2.2105
4.20 1.8681 2.1741 2.3047
4.22 1.9550 2.2428 2.3946
4.24 2.0355 2.3194 2.4757
4.26 2.1168 2.4044 2.5452
4.28 2.2052 2.4960 2.6024
4.30 2.3038 2.5909 2.6494
4.32 2.4103 2.6849 2.6898
4.34 2.5181 2.7735 2.7275
4.36 2.6185 2.8534 2.7656
4.38 2.7022 2.9228 2.8057
4.40 2.7615 2.9821 2.8477
4.42 2.7911 3.0337 2.8909
4.44 2.7893 3.0823 2.9341
4.46 2.7585 3.1328 2.9767
4.48 2.7056 3.1891 3.0181
4.50 2.6429 3.2531 3.0585
4.52 2.5858 3.3233 3.0981
4.54 2.5511 3.3960 3.1373
4.56 2.5535 3.4663 3.1769
4.58 2.6022 3.5302 3.2180
4.60 2.6997 3.5862 3.2619
4.62 2.8415 3.6356 3.3103
4.64 3.0178 3.6822 3.3649
4.66 3.2162 3.7308 3.4266
4.68 3.4235 3.7852 3.4957
4.70 3.6265 3.8470 3.5708
4.72 3.8126 3.9148 3.6497
4.74 3.9709 3.9848 3.7291
4.76 4.0940 4.0527 3.8059
4.78 4.1800 4.1152 3.8778
4.80 4.2337 4.1715 3.9442
4.82 4.2662 4.2232 4.0064
4.84 4.2922 4.2736 4.0674
4.86 4.3262 4.3255 4.1313
4.88 4.3791 4.3796 4.2017
4.90 4.4561 4.4346 4.2807
4.92 4.5561 4.4873 4.3682
4.94 4.6730 4.5349 4.4615
4.96 4.7985 4.5761 4.5564
4.98 4.9259 4.6122 4.6488
5.00 5.0521 4.6461 4.7361
5.02 5.1791 4.6807 4.8176
5.04 5.3121 4.7177 4.8947
5.06 5.4562 4.7570 4.9685
5.08 5.6127 4.7967 5.0394
5.10 5.7764 4.8347 5.1058
5.12 5.9359 4.8695 5.1649
5.14 6.0765 4.9008 5.2144
5.16 6.1836 4.9292 5.2533
5.18 6.2469 4.9554 5.2825
5.20 6.2619 4.9791 5.3041
5.22 6.2298 4.9996 5.3194
5.24 6.1558 5.0151 5.3282
```

Each is summed from zero, a row standing for 0.01 eV on either side, and the table gives the photon energy by which the area reaches each value. Areas are used since the mesh leaves spikes in the curve itself.

| Area under ε₂ from zero (eV) | Reached at rest by (eV) | At 300 K, pattern 1 (eV) | At 300 K, pattern 2 (eV) | Shift (meV) |
| --- | --- | --- | --- | --- |
| 0.01 | 1.410 | 1.095 | 0.879 | −423 ± 108 |
| 0.03 | 1.458 | 1.170 | 0.942 | −402 ± 114 |
| 0.1 | 1.542 | 1.295 | 1.093 | −348 ± 101 |
| 0.3 | 1.844 | 1.603 | 1.619 | −233 ± 8 |
| 1 | 2.811 | 2.553 | 2.487 | −291 ± 33 |
| 3 | 4.519 | 4.349 | 4.331 | −179 ± 9 |

The area in each window, in eV, shows how the motion changes the absorption there.

| Window (eV) | At rest | At 300 K |
| --- | --- | --- |
| 0.5 to 1.0 | 0.0000 | 0.0306 ± 0.0283 |
| 1.0 to 1.5 | 0.0607 | 0.2121 ± 0.0265 |
| 1.5 to 2.0 | 0.3181 | 0.2837 ± 0.0117 |
| 2.0 to 2.5 | 0.2182 | 0.4505 ± 0.0219 |
| 2.5 to 3.0 | 0.5995 | 0.4454 ± 0.0180 |
| 3.0 to 3.5 | 0.3599 | 0.3328 ± 0.0045 |
| 3.5 to 4.0 | 0.3761 | 0.5187 ± 0.0035 |
| 4.0 to 4.5 | 1.0189 | 1.1988 ± 0.0020 |
| 4.5 to 5.0 | 1.8786 | 1.9471 ± 0.0533 |

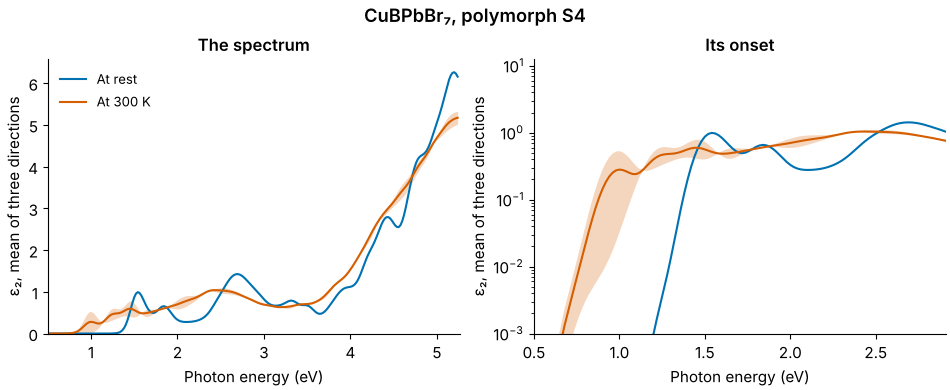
The imaginary part of the permittivity in a supercell of 60 atoms, at rest and displaced as at 300 K, on a linear and a logarithmic scale. The shading spans the two pairs of arrangements. Both curves have the same Gaussian smearing of 0.1 eV.

### Limits

The mesh's least gap at rest is 1.26 eV, against 1.25 eV at the wave vectors where the gap's shift is followed. A mesh this coarse can leave false peaks in either curve, and no finer one was tried.

The smallest areas can follow the smearing's tail and each arrangement's outermost levels, whose least gaps on the mesh are 0.79, 0.87, 0.80 and 0.74 eV. Those depend on the supercell's size, so these shifts aren't the gap's.

Electrons and holes don't interact, the gap is that of r²SCAN+rVV10+U, and spin–orbit coupling, thermal expansion and polar waves longer than the supercell are left out.

The bars are half the difference between two pairs of arrangements, and at least one in the last digit. They cover sampling alone, and two pairs can agree by chance.

The displacements are those of PET-MAD's harmonic phonons, and DFT's restoring work on them is 1.21 times the harmonic one.

### Wall time and hardware

VASP, r²SCAN+rVV10+U with spin, self-consistent density and optical spectrum of a supercell of 60 atoms: a median of 51 min of wall time each (42 to 101 over 5 runs, to the nearest minute), on 60 virtual x86-64 CPUs of shared hosts, with one rank on each or on every other one
